# The orderings of Li18ScAlCrGa2FeP12 on framework F3

The nominal charges in Li18ScAlCrGa2FeP12 are Li +1, Sc +3, Al +3, Cr +3, Ga +3, Fe +3 and P -3. This lists ways in which its elements can be arranged on one framework, each relaxed, atoms and cell together. These energies come from a learned interatomic potential, not from DFT, and are for static structures at zero pressure.

Framework F3 was taken from state S544. In its cell of 36 atoms, Li, Al, Sc, Cr, Fe and Ga share sites, which gives 48454560 arrangements. With the shared sites taken as alike it has space group P1, and 1 symmetry operations map the cell on itself. 1493 distinct ones were relaxed. A lattice cluster expansion proposed most of them, by importance sampling, but every energy is the potential's own. In 1333 the atoms left the framework as they relaxed.

The mean cell, in Å and degrees: a 7.103, b 9.223, c 10.114, α 111.6, β 89.9, γ 105.0
Its other atoms, in fractional coordinates:
P 0.375 0.396 0.646
P 0.139 0.145 0.898
P 0.564 0.901 0.813
P 0.288 0.658 0.080
P 0.053 0.416 0.323
P 0.800 0.160 0.576
P 0.238 0.894 0.478
P 0.966 0.653 0.730
P 0.722 0.415 0.004
P 0.472 0.151 0.235
P 0.888 0.890 0.147
P 0.649 0.653 0.399
The shared sites:
1 0.135 0.155 0.151
2 0.809 0.162 0.827
3 0.121 0.132 0.642
4 0.377 0.399 0.901
5 0.055 0.391 0.065
6 0.965 0.646 0.970
7 0.304 0.653 0.818
8 0.556 0.900 0.067
9 0.584 0.907 0.559
10 0.473 0.159 0.487
11 0.804 0.130 0.322
12 0.047 0.401 0.567
13 0.711 0.405 0.741
14 0.895 0.903 0.898
15 0.979 0.663 0.498
16 0.231 0.903 0.737
17 0.229 0.918 0.236
18 0.384 0.402 0.401
19 0.468 0.155 0.987
20 0.715 0.388 0.238
21 0.631 0.644 0.649
22 0.319 0.647 0.318
23 0.615 0.656 0.147
24 0.958 0.671 0.242

Each line gives the elements on the shared sites in that order, the space group before relaxing if it isn't P1, the number of arrangements that symmetry makes the same as this one, the relaxed volume in Å³/atom, and the energy in meV per atom above the lowest state of Li18ScAlCrGa2FeP12 that the search found. These are the 100 lowest of the 1493, in no order.

Li Al Li Li Li Fe Li Li Li Sc Li Li Li Cr Li Li Li Ga Li Li Li Ga Li Li, ×1, 16.40, +13.2, left the framework
Cr Li Li Li Li Li Ga Li Al Li Li Li Ga Li Li Li Li Li Fe Li Li Sc Li Li, ×1, 16.19, +16.4, left the framework
Li Ga Li Li Li Sc Li Li Li Al Li Li Li Ga Li Li Li Cr Li Li Li Fe Li Li, ×1, 16.39, +13.1, left the framework
Li Li Ga Li Li Li Li Fe Li Li Li Ga Li Li Li Sc Li Li Li Al Li Li Cr Li, ×1, 16.39, +13.1, left the framework
Li Fe Li Li Li Li Li Li Li Li Li Li Al Cr Li Li Ga Ga Li Li Li Sc Li Li, ×1, 16.30, +13.6, left the framework
Li Li Ga Li Fe Li Al Li Li Li Ga Li Li Li Li Sc Li Li Li Cr Li Li Li Li, ×1, 16.31, +17.0, left the framework
Ga Li Li Li Sc Al Li Li Fe Cr Li Li Li Li Li Li Li Li Li Li Ga Li Li Li, ×1, 16.32, +14.5, left the framework
Li Fe Li Li Li Ga Li Li Li Ga Li Li Li Cr Li Li Li Sc Li Li Li Al Li Li, ×1, 16.35, +10.5, left the framework
Ga Li Li Li Sc Al Li Li Fe Ga Li Li Li Li Li Li Li Li Li Li Cr Li Li Li, ×1, 16.32, +14.8, left the framework
Li Li Li Li Ga Fe Li Li Al Sc Li Li Li Cr Li Li Li Ga Li Li Li Li Li Li, ×1, 16.32, +14.8, left the framework
Li Li Li Ga Li Li Sc Li Li Fe Cr Li Li Li Li Ga Li Li Li Al Li Li Li Li, ×1, 16.30, +16.8, left the framework
Sc Li Li Li Cr Fe Li Li Al Ga Li Li Li Li Li Li Li Li Li Li Ga Li Li Li, ×1, 16.39, +14.3, left the framework
Li Li Fe Li Li Li Sc Li Li Li Ga Li Li Li Li Cr Li Li Li Ga Li Li Al Li, ×1, 16.40, +15.0, left the framework
Li Li Cr Li Li Li Li Al Li Li Li Fe Li Li Li Ga Li Li Li Sc Li Li Ga Li, ×1, 16.38, +11.8, left the framework
Li Fe Li Li Li Ga Li Li Li Ga Li Li Li Cr Li Li Li Al Li Li Li Sc Li Li, ×1, 16.40, +13.0, left the framework
Li Li Sc Li Li Li Ga Li Li Li Al Li Li Li Li Ga Li Li Li Cr Li Li Fe Li, ×1, 16.39, +13.2, left the framework
Li Li Li Li Ga Sc Li Li Al Fe Li Li Li Ga Li Li Li Cr Li Li Li Li Li Li, ×1, 16.30, +13.6, left the framework
Li Li Li Li Ga Al Li Li Ga Cr Li Li Li Sc Li Li Li Fe Li Li Li Li Li Li, ×1, 16.40, +13.0, left the framework
Li Al Li Li Li Sc Li Li Li Fe Li Li Li Ga Li Li Li Cr Li Li Li Ga Li Li, ×1, 16.39, +12.5, left the framework
Al Li Li Li Cr Fe Li Li Ga Sc Li Li Li Li Li Li Li Li Li Li Ga Li Li Li, ×1, 16.40, +13.3, left the framework
Ga Sc Li Li Li Li Li Li Li Li Li Li Al Li Li Li Cr Li Li Li Ga Fe Li Li, ×1, 16.40, +13.0, left the framework
Li Li Li Li Ga Fe Li Li Ga Sc Li Li Li Cr Li Li Li Al Li Li Li Li Li Li, ×1, 16.32, +14.5, left the framework
Li Fe Li Li Li Al Li Li Li Ga Li Li Li Cr Li Li Li Ga Li Li Li Sc Li Li, ×1, 16.39, +13.3, left the framework
Li Sc Li Li Li Li Li Li Li Li Li Li Ga Ga Li Li Cr Al Li Li Li Fe Li Li, ×1, 16.31, +13.6, left the framework
Li Li Li Li Al Sc Li Li Ga Cr Fe Li Li Li Li Li Li Li Li Li Ga Li Li Li, ×1, 16.38, +18.1, left the framework
Fe Li Li Li Ga Li Li Li Al Li Li Li Ga Li Li Li Cr Li Li Li Sc Li Li Li, ×1, 16.32, +14.7, left the framework
Li Li Li Li Ga Sc Li Li Ga Fe Li Li Li Al Li Li Li Cr Li Li Li Li Li Li, ×1, 16.32, +14.5, left the framework
Li Cr Li Li Li Ga Li Li Li Ga Li Li Li Fe Li Li Li Sc Li Li Li Al Li Li, ×1, 16.31, +14.5, left the framework
Al Li Li Li Sc Li Li Li Fe Li Li Li Ga Li Li Li Ga Li Li Li Cr Li Li Li, ×1, 16.40, +13.0, left the framework
Li Fe Li Li Li Ga Li Li Li Sc Li Li Li Cr Li Li Li Ga Li Li Li Al Li Li, ×1, 16.38, +11.8, left the framework
Li Li Sc Li Li Li Li Cr Li Li Li Al Li Li Li Ga Li Li Li Ga Li Li Fe Li, ×1, 16.32, +14.5, left the framework
Al Li Li Li Cr Fe Li Li Sc Ga Li Li Li Li Li Li Li Li Li Li Ga Li Li Li, ×1, 16.33, +9.7, left the framework
Li Li Ga Li Li Li Sc Li Li Li Fe Li Li Li Li Ga Li Li Li Cr Li Li Al Li, ×1, 16.39, +13.3, left the framework
Li Li Li Li Cr Fe Li Li Ga Sc Li Li Li Ga Li Li Li Al Li Li Li Li Li Li, ×1, 16.32, +14.7, left the framework
Li Al Li Li Li Ga Li Li Li Fe Li Li Li Sc Li Li Li Cr Li Li Li Ga Li Li, ×1, 16.35, +10.7, left the framework
Li Ga Li Li Li Fe Li Li Li Ga Li Li Li Cr Li Li Li Sc Li Li Li Al Li Li, ×1, 16.35, +10.7, left the framework
Li Sc Li Li Li Al Li Li Li Ga Li Li Li Ga Li Li Li Cr Li Li Li Fe Li Li, ×1, 16.39, +12.5, left the framework
Li Li Li Li Ga Cr Li Li Ga Sc Li Li Li Fe Li Li Li Al Li Li Li Li Li Li, ×1, 16.35, +10.7, left the framework
Al Li Li Li Ga Sc Li Li Cr Fe Li Li Li Li Li Li Li Li Li Li Ga Li Li Li, ×1, 16.39, +12.5, left the framework
Li Al Li Li Li Fe Li Li Li Ga Li Li Li Cr Li Li Li Sc Li Li Li Ga Li Li, ×1, 16.34, +9.9, left the framework
Li Fe Li Li Li Sc Li Li Li Ga Li Li Li Cr Li Li Li Al Li Li Li Ga Li Li, ×1, 16.39, +14.3, left the framework
Li Li Sc Li Li Li Ga Li Li Li Ga Li Li Li Li Al Li Li Li Cr Li Li Fe Li, ×1, 16.40, +13.0, left the framework
Li Li Li Cr Li Li Ga Li Li Li Sc Li Li Li Al Li Li Li Fe Li Li Li Li Ga, ×1, 16.39, +11.8, left the framework
Li Sc Li Li Li Li Li Li Li Li Li Li Al Ga Li Li Ga Cr Li Li Li Fe Li Li, ×1, 16.32, +14.7, left the framework
Li Li Fe Li Li Li Ga Li Li Li Ga Li Li Li Li Cr Li Li Li Sc Li Li Al Li, ×1, 16.35, +10.7, left the framework
Ga Li Li Li Sc Al Li Li Cr Fe Li Li Li Li Li Li Li Li Li Li Ga Li Li Li, ×1, 16.35, +10.5, left the framework
Li Ga Li Li Li Li Li Li Li Li Li Li Al Ga Li Li Fe Sc Li Li Li Cr Li Li, ×1, 16.39, +15.0, left the framework
Ga Li Li Li Sc Al Li Li Cr Ga Li Li Li Li Li Li Li Li Li Li Fe Li Li Li, ×1, 16.35, +10.7, left the framework
Li Li Li Li Ga Sc Li Li Cr Fe Li Li Li Al Li Li Li Ga Li Li Li Li Li Li, ×1, 16.32, +14.7, left the framework
Li Li Sc Li Li Li Li Ga Li Li Li Al Li Li Li Ga Li Li Li Cr Li Li Fe Li, ×1, 16.32, +14.8, left the framework
Li Li Li Li Ga Cr Li Li Ga Al Li Li Li Fe Li Li Li Sc Li Li Li Li Li Li, ×1, 16.40, +13.0, left the framework
Li Li Li Li Al Fe Li Li Ga Sc Li Li Li Cr Li Li Li Ga Li Li Li Li Li Li, ×1, 16.31, +13.6, left the framework
Li Ga Li Li Li Sc Li Li Li Fe Li Li Li Al Li Li Li Cr Li Li Li Ga Li Li, ×1, 16.40, +13.0, left the framework
Fe Li Li Li Cr Al Li Li Sc Ga Li Li Li Li Li Li Li Li Li Li Ga Li Li Li, ×1, 16.33, +9.9, left the framework
Fe Li Li Li Cr Ga Li Li Ga Sc Li Li Li Li Li Li Li Li Li Li Al Li Li Li, ×1, 16.39, +12.1, left the framework
Li Li Li Li Sc Ga Li Li Al Fe Li Li Li Ga Li Li Li Cr Li Li Li Li Li Li, ×1, 16.37, +17.1, left the framework
Li Li Ga Li Li Li Li Sc Li Li Li Cr Li Li Li Li Li Fe Ga Li Li Li Al Li, ×1, 16.32, +17.1, left the framework
Ga Li Li Li Cr Fe Li Li Al Sc Li Li Li Li Li Li Li Li Li Li Ga Li Li Li, ×1, 16.40, +13.0, left the framework
Li Li Ga Li Li Li Fe Li Li Li Ga Li Li Li Li Cr Li Li Li Sc Li Li Al Li, ×1, 16.35, +10.6, left the framework
Li Fe Li Li Li Li Li Li Li Li Li Li Ga Cr Li Li Al Ga Li Li Li Sc Li Li, ×1, 16.32, +14.7, left the framework
Li Al Li Li Li Sc Li Li Li Ga Li Li Li Ga Li Li Li Cr Li Li Li Fe Li Li, ×1, 16.39, +11.8, left the framework
Li Cr Li Li Li Li Li Li Li Li Li Li Al Fe Li Li Ga Sc Li Li Li Ga Li Li, ×1, 16.40, +13.3, left the framework
Al Li Li Li Sc Ga Li Li Fe Ga Li Li Li Li Li Li Li Li Li Li Cr Li Li Li, ×1, 16.32, +14.5, left the framework
Li Fe Li Li Li Ga Li Li Li Al Li Li Li Cr Li Li Li Sc Li Li Li Ga Li Li, ×1, 16.35, +10.6, left the framework
Li Fe Li Li Li Sc Li Li Li Ga Li Li Li Cr Li Li Li Ga Li Li Li Al Li Li, ×1, 16.39, +15.3, left the framework
Al Fe Li Li Li Li Li Li Li Li Li Li Cr Li Li Li Ga Li Li Li Ga Sc Li Li, ×1, 16.39, +12.5, left the framework
Li Cr Li Li Li Al Li Li Li Ga Li Li Li Fe Li Li Li Sc Li Li Li Ga Li Li, ×1, 16.30, +13.6, left the framework
Li Fe Li Li Li Al Li Li Li Sc Li Li Li Cr Li Li Li Ga Li Li Li Ga Li Li, ×1, 16.39, +13.1, left the framework
Li Li Li Ga Li Li Sc Li Li Li Fe Li Li Li Li Al Li Li Li Cr Li Li Li Ga, ×1, 16.32, +14.5, left the framework
Sc Li Li Li Ga Al Li Li Cr Fe Li Li Li Li Li Li Li Li Li Li Ga Li Li Li, ×1, 16.39, +11.8, left the framework
Sc Li Li Li Ga Al Li Li Cr Ga Li Li Li Li Li Li Li Li Li Li Fe Li Li Li, ×1, 16.40, +12.5, left the framework
Cr Li Li Li Ga Li Li Li Ga Li Li Li Al Li Li Li Fe Li Li Li Sc Li Li Li, ×1, 16.35, +10.5, left the framework
Li Cr Li Li Li Li Li Li Li Li Li Li Ga Fe Li Li Sc Al Li Li Li Ga Li Li, ×1, 16.39, +11.8, left the framework
Ga Li Li Li Cr Fe Li Li Sc Al Li Li Li Li Li Li Li Li Li Li Ga Li Li Li, ×1, 16.34, +10.5, left the framework
Li Li Li Ga Li Li Sc Li Li Fe Cr Li Li Li Li Al Li Li Li Ga Li Li Li Li, ×1, 16.31, +17.0, left the framework
Li Li Li Li Al Sc Li Li Ga Fe Li Li Li Ga Li Li Li Cr Li Li Li Li Li Li, ×1, 16.32, +14.8, left the framework
Li Fe Li Li Li Li Li Li Li Li Li Li Cr Al Li Li Ga Ga Li Li Li Sc Li Li, ×1, 16.31, +13.6, left the framework
Li Ga Li Li Li Al Li Li Li Fe Li Li Li Sc Li Li Li Cr Li Li Li Ga Li Li, ×1, 16.35, +10.7, left the framework
Li Li Ga Li Li Li Al Li Li Li Fe Li Li Li Li Sc Li Li Li Cr Li Li Ga Li, ×1, 16.35, +10.5, left the framework
Ga Li Li Li Sc Li Li Li Al Li Li Li Fe Li Li Li Ga Li Li Li Cr Li Li Li, ×1, 16.39, +13.1, left the framework
Li Ga Li Li Li Li Li Li Li Li Li Li Ga Al Li Li Fe Sc Li Li Li Cr Li Li, ×1, 16.40, +15.6, left the framework
Li Li Sc Li Li Li Li Al Li Li Li Ga Li Li Li Ga Li Li Li Cr Li Li Fe Li, ×1, 16.31, +13.6, left the framework
Li Li Sc Li Li Li Li Cr Li Li Li Ga Li Li Li Al Li Li Li Ga Li Li Fe Li, ×1, 16.32, +14.7, left the framework
Li Li Sc Li Li Li Ga Li Li Li Fe Li Li Li Li Ga Li Li Li Cr Li Li Al Li, ×1, 16.39, +13.1, left the framework
Li Li Ga Li Li Li Ga Li Li Li Fe Li Li Li Li Sc Li Li Li Cr Li Li Al Li, ×1, 16.33, +9.7, left the framework
Ga Li Li Li Cr Fe Li Li Ga Sc Li Li Li Li Li Li Li Li Li Li Al Li Li Li, ×1, 16.39, +12.5, left the framework
Li Ga Li Li Li Fe Li Li Li Al Li Li Li Cr Li Li Li Sc Li Li Li Ga Li Li, ×1, 16.35, +10.7, left the framework
Li Sc Li Li Li Al Li Li Li Fe Li Li Li Ga Li Li Li Cr Li Li Li Ga Li Li, ×1, 16.39, +12.1, left the framework
Fe Li Li Li Cr Ga Li Li Sc Ga Li Li Li Li Li Li Li Li Li Li Al Li Li Li, ×1, 16.35, +10.7, left the framework
Fe Li Li Li Cr Al Li Li Ga Sc Li Li Li Li Li Li Li Li Li Li Ga Li Li Li, ×1, 16.40, +13.4, left the framework
Li Li Sc Li Li Li Li Ga Li Li Li Ga Li Li Li Al Li Li Li Cr Li Li Fe Li, ×1, 16.31, +14.5, left the framework
Li Li Li Li Sc Al Li Li Ga Cr Li Li Li Ga Li Li Li Fe Li Li Li Li Li Li, ×1, 16.40, +12.6, left the framework
Cr Li Li Li Al Li Li Li Ga Li Li Li Ga Li Li Li Fe Li Li Li Sc Li Li Li, ×1, 16.33, +9.7, left the framework
Li Li Sc Li Li Li Ga Li Li Li Fe Li Li Li Li Al Li Li Li Cr Li Li Ga Li, ×1, 16.40, +12.3, left the framework
Li Al Li Li Li Ga Li Li Li Ga Li Li Li Sc Li Li Li Cr Li Li Li Fe Li Li, ×1, 16.35, +10.5, left the framework
Al Li Li Li Sc Ga Li Li Cr Fe Li Li Li Li Li Li Li Li Li Li Ga Li Li Li, ×1, 16.34, +10.6, left the framework
Al Li Li Li Sc Ga Li Li Cr Ga Li Li Li Li Li Li Li Li Li Li Fe Li Li Li, ×1, 16.35, +10.7, left the framework
Li Li Li Al Li Li Sc Li Li Fe Cr Li Li Li Li Ga Li Li Li Ga Li Li Li Li, ×1, 16.31, +17.7, left the framework
Li Fe Li Li Li Al Li Li Li Ga Li Li Li Cr Li Li Li Sc Li Li Li Ga Li Li, ×1, 16.33, +9.7, left the framework
Li Fe Li Li Li Li Li Li Li Li Li Li Cr Ga Li Li Ga Al Li Li Li Sc Li Li, ×1, 16.32, +14.8, left the framework

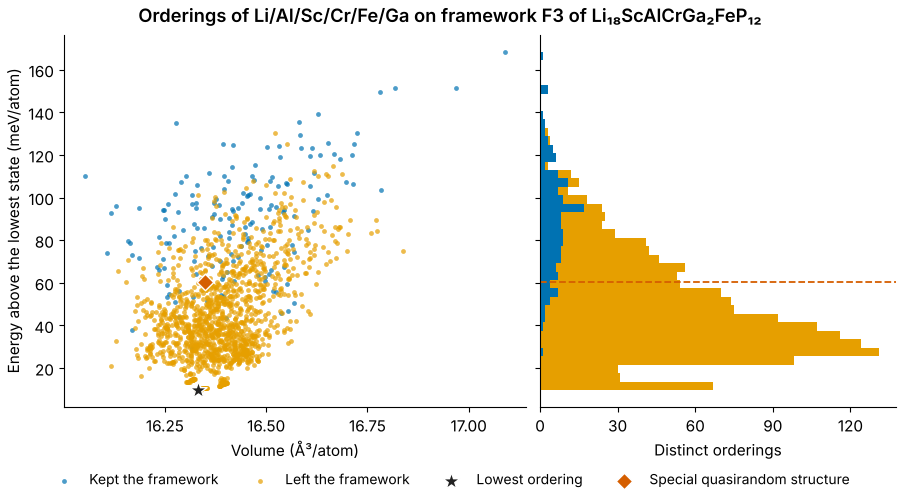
A sample of 1,493 orderings of Li/Al/Sc/Cr/Fe/Ga in the 36-atom cell of framework F3, weighted towards low energies, lies from +9.7 to +168.5 meV/atom once relaxed. The special quasirandom structure lies at +60.5. In 1,333 the atoms left the framework.
